# Carrier masses: CaSm5Po4P3, polymorph S192

The bands are VASP's, in r²SCAN, with a Hubbard U where the polymorph has one.

The nominal charges in CaSm5Po4P3 are Ca +2, Sm +3, Po -2 and P -3.

## Carrier masses of CaSm5Po4P3 (S192)

The values are those of state S192, which stands for the polymorph.

### The bands

The cell, in Å, is the one relaxed in r²SCAN+rVV10, with 26 atoms. Tensors below are in its Cartesian frame, directions in square brackets are the nearest short multiples of its vectors, within 8°, and k-points are fractions of its reciprocal vectors.

```
    7.4625     0.0274     0.0067
    2.5350     9.4955    -0.0551
    0.0537    -0.0622    11.4237
```

The density was found in r²SCAN without spin–orbit coupling, in VASP, with plane waves to 500 eV on a 4×3×3 mesh. rVV10, which serves the forces, is left out.

VASP printed these iterations, with the energy, its change and the residuals:

```
       N       E                     dE             d eps       ncg     rms          rms(c)
DAV:   1    -0.889027999669E+03   -0.88903E+03   -0.79222E+00  8256   0.134E+01    0.255E+00
DAV:   2    -0.889026132661E+03    0.18670E-02   -0.99342E-01 10528   0.484E+00    0.224E+00
DAV:   3    -0.888989202833E+03    0.36930E-01   -0.24216E-01 11008   0.224E+00    0.156E+00
DAV:   4    -0.888994059200E+03   -0.48564E-02   -0.47325E-02 10432   0.114E+00    0.725E-01
DAV:   5    -0.888992625073E+03    0.14341E-02   -0.19221E-02 10608   0.540E-01    0.196E-01
DAV:   6    -0.888992938635E+03   -0.31356E-03   -0.46161E-03  9240   0.287E-01    0.992E-02
DAV:   7    -0.888992919104E+03    0.19530E-04   -0.53164E-04  6848   0.103E-01    0.681E-02
DAV:   8    -0.888992900983E+03    0.18122E-04   -0.59115E-05  4712   0.639E-02    0.415E-02
DAV:   9    -0.888992873790E+03    0.27193E-04   -0.71550E-05  4880   0.798E-02    0.213E-02
DAV:  10    -0.888992873914E+03   -0.12479E-06   -0.67893E-05  4712   0.525E-02    0.133E-02
DAV:  11    -0.888992875622E+03   -0.17073E-05   -0.36538E-05  4664   0.555E-02
   1 F= -.88899288E+03 E0= -.88899288E+03  d E =-.152768E-09
```

Transport needs the bands' slopes within a few kT of each edge, which a uniform mesh smooths over where a valley is narrow. So the levels were found on a 6×6×4 mesh, and its spacing was then halved, up to three times, wherever a band bends sharply near an edge. That gave 261 distinct k-points, 76 of them on the uniform mesh. 9 valence and 5 conduction bands come within 1.2 eV of the edges, and BoltzTraP2 fitted each by a Fourier series that reaches 210 Å in real space. The density, the levels and the fit took 7097 s on 16 CPUs (AMD EPYC).

These are the levels in eV that VASP returned at the 160 k-points that come nearest to either edge, with the nearest first. V1 is the highest valence level and C1 the lowest conduction level.

| k | V3 | V2 | V1 | C1 | C2 | C3 |
| --- | --- | --- | --- | --- | --- | --- |
| (0.5, 0.5, 0.5) | 2.2526 | 2.3698 | 2.6113 | 3.3261 | 3.4267 | 4.1818 |
| (0, 0, 0) | 2.9769 | 3.0279 | 3.1121 | 3.3493 | 4.4369 | 4.6005 |
| (0.5, 0.458, 0.5) | 2.2496 | 2.3724 | 2.6113 | 3.3307 | 3.4357 | 4.1634 |
| (0, 0.042, 0) | 2.9562 | 3.0232 | 3.1062 | 3.3586 | 4.4358 | 4.5981 |
| (0.458, 0.458, 0.5) | 2.2492 | 2.3741 | 2.6163 | 3.3426 | 3.4497 | 4.1585 |
| (0.5, 0.5, 0.438) | 2.2478 | 2.3666 | 2.6152 | 3.3440 | 3.4381 | 4.1869 |
| (0.5, 0.417, 0.5) | 2.2443 | 2.3784 | 2.6112 | 3.3442 | 3.4620 | 4.1149 |
| (0, 0, 0.062) | 2.9710 | 3.0039 | 3.0929 | 3.3677 | 4.4308 | 4.6014 |
| (0, 0.083, 0) | 2.8954 | 3.0086 | 3.0904 | 3.3865 | 4.4326 | 4.5892 |
| (0.5, 0.458, −0.438) | 2.2421 | 2.3679 | 2.6121 | 3.3498 | 3.4416 | 4.1750 |
| (0.458, 0.5, 0.5) | 2.2459 | 2.3717 | 2.6110 | 3.3508 | 3.4478 | 4.1823 |
| (0, 0.042, −0.062) | 2.9484 | 3.0052 | 3.0873 | 3.3786 | 4.4257 | 4.5994 |
| (0.042, 0, 0) | 2.9650 | 3.0042 | 3.0871 | 3.3580 | 4.4225 | 4.5856 |
| (0.042, 0.042, 0) | 2.9496 | 3.0106 | 3.0859 | 3.3660 | 4.4263 | 4.5851 |
| (0.458, 0.458, 0.438) | 2.2468 | 2.3696 | 2.6305 | 3.3539 | 3.4520 | 4.1689 |
| (0.042, 0.042, −0.062) | 2.9339 | 2.9806 | 3.0840 | 3.3634 | 4.4352 | 4.5855 |
| (0.458, 0.5, 0.438) | 2.2406 | 2.3661 | 2.6227 | 3.3627 | 3.4449 | 4.1972 |
| (0.458, 0.458, −0.438) | 2.2444 | 2.3729 | 2.6086 | 3.3666 | 3.4694 | 4.1598 |
| (0.083, 0, −0.125) | 2.7833 | 2.9142 | 3.0182 | 3.3669 | 4.4135 | 4.5181 |
| (0.167, 0, −0.125) | 2.5049 | 2.8091 | 2.9291 | 3.3826 | 4.2615 | 4.3724 |
| (0.083, 0, 0) | 2.9004 | 2.9435 | 3.0419 | 3.3829 | 4.3791 | 4.5358 |
| (0.417, 0.333, 0.5) | 2.2700 | 2.3897 | 2.6391 | 3.3851 | 3.5872 | 3.9632 |
| (0, 0, 0.125) | 2.9215 | 2.9598 | 3.0512 | 3.4175 | 4.4149 | 4.6007 |
| (0.042, 0.042, 0.062) | 2.9434 | 3.0083 | 3.0498 | 3.4011 | 4.4035 | 4.5839 |
| (0.417, 0.417, 0.5) | 2.2480 | 2.3832 | 2.6288 | 3.3893 | 3.5139 | 4.1026 |
| (0.042, 0, 0.062) | 2.9593 | 3.0077 | 3.0480 | 3.3964 | 4.3943 | 4.5856 |
| (0.5, 0.5, 0.375) | 2.2399 | 2.3597 | 2.6246 | 3.3921 | 3.4732 | 4.2015 |
| (0, 0.167, 0) | 2.6858 | 2.9434 | 3.0436 | 3.4912 | 4.4153 | 4.5549 |
| (0.5, 0.333, 0.5) | 2.2481 | 2.3888 | 2.6093 | 3.3958 | 3.5565 | 3.9749 |
| (0.083, 0.083, 0) | 2.8494 | 2.9599 | 3.0395 | 3.4139 | 4.3962 | 4.5375 |
| (0.5, 0.417, −0.375) | 2.2235 | 2.3633 | 2.6133 | 3.4003 | 3.4989 | 4.1574 |
| (0.5, 0.417, 0.375) | 2.2486 | 2.3708 | 2.6328 | 3.4009 | 3.5266 | 4.1215 |
| (0.083, −0.083, −0.125) | 2.6933 | 2.8615 | 2.9936 | 3.4041 | 4.3832 | 4.4857 |
| (0.083, 0.083, −0.125) | 2.7540 | 2.9145 | 3.0128 | 3.4051 | 4.4208 | 4.5333 |
| (0, 0.083, 0.125) | 2.8474 | 2.9308 | 3.0323 | 3.4432 | 4.4270 | 4.5808 |
| (0.417, 0.333, 0.375) | 2.2780 | 2.3789 | 2.6848 | 3.4077 | 3.6302 | 4.0361 |
| (0, 0.083, −0.125) | 2.8542 | 2.9537 | 3.0305 | 3.4597 | 4.3976 | 4.5913 |
| (0.417, 0.25, 0.375) | 2.2931 | 2.3820 | 2.6854 | 3.4109 | 3.7566 | 3.9312 |
| (0.083, −0.083, 0) | 2.7620 | 2.9168 | 3.0269 | 3.4245 | 4.3496 | 4.5013 |
| (0.417, 0.25, 0.5) | 2.3046 | 2.3849 | 2.6400 | 3.4121 | 3.6896 | 3.8403 |
| (0.083, 0.167, 0) | 2.6672 | 2.9376 | 3.0227 | 3.5141 | 4.3944 | 4.5052 |
| (0.167, 0.083, −0.125) | 2.5110 | 2.8075 | 2.9271 | 3.4173 | 4.2992 | 4.3852 |
| (0.25, 0, −0.25) | 2.3950 | 2.6368 | 2.7428 | 3.4174 | 3.9957 | 4.2304 |
| (0.417, 0.5, 0.5) | 2.2317 | 2.3766 | 2.6116 | 3.4179 | 3.5084 | 4.1841 |
| (0.167, 0, −0.25) | 2.4750 | 2.7589 | 2.8238 | 3.4195 | 4.1858 | 4.3503 |
| (0.167, −0.083, −0.125) | 2.4479 | 2.7574 | 2.9068 | 3.4242 | 4.1884 | 4.3589 |
| (0.5, 0.333, 0.375) | 2.2543 | 2.3847 | 2.6347 | 3.4316 | 3.6329 | 3.9916 |
| (0.417, 0.417, 0.375) | 2.2570 | 2.3719 | 2.6729 | 3.4320 | 3.5247 | 4.1581 |
| (0.417, 0.5, 0.375) | 2.2355 | 2.3612 | 2.6508 | 3.4345 | 3.5224 | 4.2409 |
| (0.417, −0.417, 0.375) | 2.2100 | 2.3549 | 2.6244 | 3.4444 | 3.6013 | 4.2130 |
| (0, 0.167, 0.125) | 2.6572 | 2.8860 | 2.9924 | 3.5405 | 4.4199 | 4.5317 |
| (0.5, 0.333, −0.375) | 2.2317 | 2.3724 | 2.6019 | 3.4485 | 3.5806 | 4.0221 |
| (0.083, −0.167, 0) | 2.5491 | 2.8272 | 2.9879 | 3.5260 | 4.3067 | 4.4530 |
| (0, 0.25, 0) | 2.5242 | 2.8366 | 2.9859 | 3.6391 | 4.3750 | 4.5165 |
| (0.25, 0.083, −0.25) | 2.4076 | 2.6378 | 2.7463 | 3.4531 | 4.0000 | 4.2127 |
| (0.417, −0.417, 0.25) | 2.2312 | 2.3495 | 2.6492 | 3.4550 | 3.7658 | 4.2955 |
| (0.167, −0.083, −0.25) | 2.4590 | 2.7062 | 2.8029 | 3.4558 | 4.1410 | 4.3276 |
| (0.167, 0.083, −0.25) | 2.4528 | 2.7623 | 2.8283 | 3.4571 | 4.2125 | 4.3584 |
| (0.25, −0.083, −0.25) | 2.3627 | 2.5912 | 2.7217 | 3.4579 | 3.9749 | 4.2193 |
| (0, 0.167, −0.125) | 2.6789 | 2.9029 | 2.9805 | 3.5547 | 4.3795 | 4.5673 |
| (0.083, 0.25, 0) | 2.5531 | 2.8671 | 2.9787 | 3.6613 | 4.3519 | 4.4637 |
| (0.25, 0, −0.125) | 2.3936 | 2.6757 | 2.8030 | 3.4628 | 4.0752 | 4.2511 |
| (0.417, 0.167, 0.5) | 2.3389 | 2.3705 | 2.6324 | 3.4694 | 3.6510 | 3.8971 |
| (0.417, −0.417, 0.5) | 2.2131 | 2.3804 | 2.5923 | 3.4699 | 3.5645 | 4.1376 |
| (0.333, 0, −0.375) | 2.3803 | 2.5115 | 2.5845 | 3.4721 | 3.7571 | 4.1302 |
| (0.5, 0.25, 0.5) | 2.2694 | 2.3866 | 2.6046 | 3.4738 | 3.6683 | 3.8432 |
| (0.333, 0, −0.25) | 2.3931 | 2.5269 | 2.6317 | 3.4740 | 3.8750 | 4.1536 |
| (0.167, 0, 0) | 2.5525 | 2.8311 | 2.9416 | 3.4743 | 4.2279 | 4.3675 |
| (0.417, 0.417, −0.375) | 2.2443 | 2.3843 | 2.5990 | 3.4752 | 3.5833 | 4.1016 |
| (0.083, 0.083, 0.125) | 2.8094 | 2.9351 | 2.9630 | 3.5255 | 4.3059 | 4.5239 |
| (0.083, 0, −0.25) | 2.5886 | 2.8571 | 2.8964 | 3.4803 | 4.3780 | 4.4918 |
| (0.083, 0, 0.125) | 2.8815 | 2.9253 | 2.9566 | 3.5146 | 4.2702 | 4.5347 |
| (0, 0, 0.25) | 2.6558 | 2.8985 | 2.9552 | 3.5826 | 4.3815 | 4.5758 |
| (0.417, 0.333, −0.375) | 2.2590 | 2.4040 | 2.6005 | 3.4841 | 3.6205 | 3.9602 |
| (0.417, −0.333, 0.25) | 2.2136 | 2.3376 | 2.6252 | 3.4852 | 3.8546 | 4.1808 |
| (0.083, 0.167, 0.125) | 2.6328 | 2.9286 | 2.9517 | 3.6099 | 4.3312 | 4.4712 |
| (0.5, 0.417, −0.25) | 2.2160 | 2.3583 | 2.6286 | 3.4892 | 3.6671 | 4.2285 |
| (0.083, −0.083, 0.125) | 2.7658 | 2.9164 | 2.9497 | 3.5641 | 4.2376 | 4.5124 |
| (0.417, 0.5, 0.25) | 2.2545 | 2.3663 | 2.6761 | 3.4905 | 3.6813 | 4.3144 |
| (0.25, 0.083, −0.125) | 2.4223 | 2.6766 | 2.8044 | 3.4907 | 4.1087 | 4.2523 |
| (0.417, 0, −0.375) | 2.3337 | 2.4159 | 2.5719 | 3.4917 | 3.7574 | 4.0520 |
| (0.167, 0.083, 0) | 2.5720 | 2.8232 | 2.9454 | 3.4941 | 4.2656 | 4.3963 |
| (0.417, 0.5, −0.375) | 2.2409 | 2.3719 | 2.5936 | 3.4979 | 3.5997 | 4.1649 |
| (0.5, 0, 0.5) | 2.2791 | 2.3421 | 2.5946 | 3.4983 | 3.7226 | 3.9805 |
| (0.25, 0, −0.375) | 2.3903 | 2.6012 | 2.6319 | 3.5004 | 3.8679 | 4.2126 |
| (0, 0.083, −0.25) | 2.6645 | 2.8767 | 2.9385 | 3.6334 | 4.3643 | 4.5359 |
| (0.5, 0.333, −0.25) | 2.2259 | 2.3659 | 2.6113 | 3.5008 | 3.7459 | 4.1052 |
| (0.333, 0.167, 0.375) | 2.3245 | 2.4436 | 2.7119 | 3.5012 | 3.8792 | 4.0239 |
| (0.25, −0.083, −0.125) | 2.3520 | 2.6258 | 2.7836 | 3.5020 | 4.0087 | 4.2406 |
| (0.083, −0.083, −0.25) | 2.5836 | 2.7915 | 2.8672 | 3.5028 | 4.3428 | 4.4615 |
| (0, 0.083, 0.25) | 2.6296 | 2.8296 | 2.9354 | 3.5875 | 4.4003 | 4.5600 |
| (0.083, 0.25, −0.125) | 2.5079 | 2.8063 | 2.9331 | 3.6492 | 4.3996 | 4.4937 |
| (0.417, −0.333, 0.375) | 2.2096 | 2.3548 | 2.6022 | 3.5070 | 3.7021 | 4.0862 |
| (0.167, 0.167, 0) | 2.5219 | 2.8045 | 2.9318 | 3.5842 | 4.2942 | 4.3773 |
| (0, 0.25, −0.125) | 2.5245 | 2.8037 | 2.9316 | 3.6856 | 4.3589 | 4.5351 |
| (0.333, 0.083, −0.25) | 2.3989 | 2.5395 | 2.6333 | 3.5074 | 3.8453 | 4.1076 |
| (0.333, 0.083, −0.375) | 2.3675 | 2.5065 | 2.6048 | 3.5077 | 3.7012 | 4.0718 |
| (0.083, 0.25, 0.125) | 2.5796 | 2.8634 | 2.9310 | 3.7484 | 4.3064 | 4.4173 |
| (0.083, −0.167, 0.125) | 2.5962 | 2.8345 | 2.9294 | 3.6520 | 4.2125 | 4.4692 |
| (0.333, −0.083, −0.25) | 2.3628 | 2.4818 | 2.6170 | 3.5103 | 3.8894 | 4.1386 |
| (0.333, −0.083, −0.375) | 2.3659 | 2.4935 | 2.5586 | 3.5113 | 3.8228 | 4.1120 |
| (0.417, 0.083, 0.375) | 2.2961 | 2.3843 | 2.6618 | 3.5124 | 3.7056 | 4.0394 |
| (0.333, 0.083, 0.375) | 2.3219 | 2.4729 | 2.6983 | 3.5151 | 3.8231 | 4.1140 |
| (0.167, −0.083, 0) | 2.4595 | 2.7887 | 2.9229 | 3.5190 | 4.1789 | 4.3114 |
| (0.333, 0.25, 0.375) | 2.3407 | 2.4076 | 2.7188 | 3.5166 | 3.8404 | 4.0100 |
| (0.167, 0.167, −0.125) | 2.4796 | 2.7788 | 2.9036 | 3.5195 | 4.3183 | 4.3807 |
| (0.417, 0, 0.5) | 2.3197 | 2.3768 | 2.6027 | 3.5199 | 3.6622 | 4.0474 |
| (0, 0.333, 0) | 2.4977 | 2.7149 | 2.9185 | 3.8025 | 4.3167 | 4.4926 |
| (0.417, −0.333, 0.125) | 2.2012 | 2.3666 | 2.6262 | 3.5213 | 3.9953 | 4.2663 |
| (0.083, 0.083, −0.25) | 2.5557 | 2.8478 | 2.9049 | 3.5227 | 4.3961 | 4.5047 |
| (0.417, 0.25, −0.375) | 2.2869 | 2.4187 | 2.5973 | 3.5248 | 3.6903 | 3.8276 |
| (0.5, 0.5, 0.25) | 2.2359 | 2.3586 | 2.6442 | 3.5276 | 3.6199 | 4.2453 |
| (0.417, 0.083, −0.375) | 2.3309 | 2.4250 | 2.5814 | 3.5279 | 3.6739 | 4.0086 |
| (0.417, −0.083, −0.375) | 2.3047 | 2.4020 | 2.5655 | 3.5284 | 3.8082 | 3.9989 |
| (0.333, 0.25, 0.5) | 2.3389 | 2.4026 | 2.6624 | 3.5287 | 3.7779 | 3.8851 |
| (0.417, −0.417, 0.125) | 2.2069 | 2.3760 | 2.6471 | 3.5311 | 3.9431 | 4.3424 |
| (0.333, 0.167, 0.5) | 2.3613 | 2.4180 | 2.6526 | 3.5312 | 3.7086 | 3.9688 |
| (0.417, 0.083, 0.5) | 2.3373 | 2.3754 | 2.6191 | 3.5321 | 3.5871 | 4.0118 |
| (0.5, 0.25, −0.375) | 2.2613 | 2.3746 | 2.5922 | 3.5330 | 3.6884 | 3.8768 |
| (0.5, 0.083, 0.5) | 2.2895 | 2.3513 | 2.5954 | 3.5339 | 3.6729 | 3.9720 |
| (0.25, −0.083, −0.375) | 2.3950 | 2.5662 | 2.6155 | 3.5342 | 3.8920 | 4.1893 |
| (0.083, 0.083, 0.25) | 2.6400 | 2.8190 | 2.9046 | 3.7021 | 4.2157 | 4.5006 |
| (0.25, 0.083, −0.375) | 2.3741 | 2.5978 | 2.6525 | 3.5361 | 3.8575 | 4.1823 |
| (0.167, 0, 0.125) | 2.5992 | 2.8126 | 2.8971 | 3.6482 | 4.0699 | 4.3837 |
| (0, 0.167, −0.25) | 2.6083 | 2.8053 | 2.8940 | 3.7157 | 4.3544 | 4.5056 |
| (0.417, −0.417, −0.375) | 2.2343 | 2.3775 | 2.5855 | 3.5457 | 3.6584 | 4.0984 |
| (0.417, −0.333, 0.5) | 2.2216 | 2.3893 | 2.5764 | 3.5474 | 3.6570 | 4.0053 |
| (0.333, 0.333, 0.5) | 2.2960 | 2.4007 | 2.6621 | 3.5496 | 3.7201 | 3.9808 |
| (0.167, −0.167, 0) | 2.3984 | 2.6901 | 2.8892 | 3.6098 | 4.1088 | 4.2688 |
| (0.083, 0, 0.25) | 2.7130 | 2.8665 | 2.8881 | 3.7134 | 4.1822 | 4.4778 |
| (0.083, 0.167, −0.25) | 2.4856 | 2.7975 | 2.8867 | 3.6118 | 4.4090 | 4.4941 |
| (0, 0.167, 0.25) | 2.5844 | 2.7523 | 2.8865 | 3.6647 | 4.4059 | 4.5023 |
| (0.5, 0, 0.375) | 2.2865 | 2.3418 | 2.5987 | 3.5528 | 3.7445 | 3.9790 |
| (0.167, 0.167, −0.25) | 2.4189 | 2.7306 | 2.8186 | 3.5537 | 4.2358 | 4.3442 |
| (0, 0, 0.375) | 2.4939 | 2.8077 | 2.8851 | 3.8054 | 4.3467 | 4.3814 |
| (0.25, 0.167, −0.25) | 2.4027 | 2.6125 | 2.7328 | 3.5540 | 4.0047 | 4.1672 |
| (0.333, 0.333, 0.375) | 2.3374 | 2.3855 | 2.7169 | 3.5558 | 3.7223 | 4.1018 |
| (0.333, 0.083, 0.5) | 2.3587 | 2.4537 | 2.6349 | 3.5573 | 3.6353 | 4.0806 |
| (0.167, −0.083, 0.125) | 2.5386 | 2.7859 | 2.8808 | 3.7007 | 4.0385 | 4.3318 |
| (0.417, −0.083, 0.5) | 2.2898 | 2.3774 | 2.5852 | 3.5582 | 3.7377 | 3.9947 |
| (0.167, −0.167, −0.25) | 2.4353 | 2.6098 | 2.7715 | 3.5600 | 4.0804 | 4.3279 |
| (0.333, 0, 0.375) | 2.3340 | 2.4789 | 2.6791 | 3.5602 | 3.7830 | 4.1271 |
| (0.5, 0.417, 0.25) | 2.2535 | 2.3680 | 2.6525 | 3.5627 | 3.6489 | 4.1624 |
| (0.5, 0.25, −0.25) | 2.2525 | 2.3731 | 2.5993 | 3.5644 | 3.8340 | 3.9655 |
| (0.5, 0.167, 0.5) | 2.2892 | 2.3707 | 2.5990 | 3.5645 | 3.6379 | 3.8817 |
| (0.417, 0, −0.25) | 2.3488 | 2.4203 | 2.5805 | 3.5691 | 3.8431 | 4.0698 |
| (0.167, 0, −0.375) | 2.4596 | 2.6682 | 2.7188 | 3.5717 | 4.0746 | 4.3364 |
| (0, 0.083, −0.375) | 2.5176 | 2.7847 | 2.8670 | 3.8645 | 4.2967 | 4.3713 |
| (0.333, 0.5, 0.25) | 2.3204 | 2.3863 | 2.7079 | 3.5721 | 3.8489 | 4.3539 |
| (0.417, 0.417, 0.25) | 2.2701 | 2.3852 | 2.6963 | 3.5742 | 3.6235 | 4.2431 |
| (0.5, 0.083, 0.375) | 2.2738 | 2.3514 | 2.6106 | 3.5752 | 3.6871 | 3.9894 |
| (0.333, 0, 0.5) | 2.3584 | 2.4729 | 2.6131 | 3.5769 | 3.6404 | 4.1324 |
| (0.5, 0.333, 0.25) | 2.2599 | 2.3811 | 2.6517 | 3.5770 | 3.7478 | 4.0628 |
| (0, 0, 0.5) | 2.4819 | 2.7561 | 2.8603 | 4.0450 | 4.0867 | 4.3919 |
| (0.333, 0, −0.125) | 2.3811 | 2.5402 | 2.6761 | 3.5827 | 3.9402 | 4.1647 |
| (0.333, 0.417, 0.5) | 2.2491 | 2.3951 | 2.6499 | 3.5858 | 3.6880 | 4.1100 |
| (0.25, 0.167, −0.125) | 2.4412 | 2.6503 | 2.7849 | 3.5863 | 4.1264 | 4.2339 |
| (0.083, 0.083, 0.375) | 2.5088 | 2.7101 | 2.8496 | 3.9197 | 4.1948 | 4.2785 |
| (0.417, 0, 0.375) | 2.3069 | 2.3643 | 2.6414 | 3.5901 | 3.6815 | 4.0334 |
| (0.417, 0.167, −0.375) | 2.3118 | 2.4253 | 2.5906 | 3.5912 | 3.6242 | 3.8846 |

BoltzTraP2 returned 3.1121 eV for the valence band's top and 3.3269 eV for the conduction band's bottom. Their difference is a gap of 0.215 eV, against 0.191 eV in the run that relaxed the cell, which had rVV10 and other settings. The gap is left as it is, with no hybrid's correction.

A series can swing between its points, so 32 further k-points beside the edges were calculated and kept out of the fit:

| k | V1 calculated | V1 fitted | C1 calculated | C1 fitted |
| --- | --- | --- | --- | --- |
| (−0.005, 0.007, 0.018) | 3.1104 | 3.1106 | 3.3504 | 3.3504 |
| (0.026, −0.019, 0.013) | 3.0958 | 3.0950 | 3.3589 | 3.3590 |
| (0.016, 0.047, −0.048) | 3.0964 | 3.0967 | 3.3674 | 3.3676 |
| (0.068, −0.038, −0.088) | 3.0471 | 3.0483 | 3.3646 | 3.3650 |
| (−0.005, 0.007, 0.268) | 2.9416 | 2.9423 | 3.6020 | 3.5995 |
| (0.026, −0.019, 0.263) | 2.9368 | 2.9341 | 3.6518 | 3.6491 |
| (0.016, 0.047, 0.202) | 2.9845 | 2.9808 | 3.5288 | 3.5273 |
| (0.068, −0.038, 0.162) | 2.9514 | 2.9461 | 3.5630 | 3.5624 |
| (−0.005, 0.174, 0.018) | 3.0381 | 3.0377 | 3.5032 | 3.5033 |
| (0.026, 0.148, 0.013) | 3.0579 | 3.0562 | 3.4666 | 3.4657 |
| (0.016, 0.214, −0.048) | 3.0031 | 3.0039 | 3.5748 | 3.5748 |
| (0.068, 0.129, −0.088) | 3.0307 | 3.0310 | 3.4439 | 3.4448 |
| (0.162, 0.007, 0.018) | 2.9450 | 2.9445 | 3.4869 | 3.4867 |
| (0.193, −0.019, 0.013) | 2.8996 | 2.9004 | 3.5347 | 3.5360 |
| (0.183, 0.047, −0.048) | 2.9257 | 2.9275 | 3.4514 | 3.4464 |
| (0.235, −0.038, −0.088) | 2.8287 | 2.8290 | 3.4871 | 3.4836 |
| (0.162, 0.007, −0.232) | 2.8486 | 2.8469 | 3.4080 | 3.4097 |
| (0.193, −0.019, −0.237) | 2.8118 | 2.8116 | 3.4068 | 3.4086 |
| (0.183, 0.047, −0.298) | 2.7634 | 2.7691 | 3.4696 | 3.4641 |
| (0.235, −0.038, −0.338) | 2.6693 | 2.6669 | 3.4771 | 3.4716 |
| (0.162, 0.174, 0.018) | 2.9346 | 2.9324 | 3.6041 | 3.6078 |
| (0.193, 0.148, 0.013) | 2.9018 | 2.9002 | 3.6011 | 3.6075 |
| (0.183, 0.214, −0.048) | 2.8865 | 2.8878 | 3.6427 | 3.6464 |
| (0.235, 0.129, −0.088) | 2.8309 | 2.8315 | 3.5435 | 3.5408 |
| (0.495, 0.341, −0.482) | 2.6089 | 2.6088 | 3.3900 | 3.3901 |
| (−0.474, 0.315, −0.487) | 2.5955 | 2.5961 | 3.4538 | 3.4505 |
| (−0.484, 0.381, 0.452) | 2.6104 | 2.6106 | 3.3849 | 3.3844 |
| (−0.432, 0.295, 0.412) | 2.5783 | 2.5784 | 3.5815 | 3.5758 |
| (0.495, −0.493, −0.482) | 2.6114 | 2.6114 | 3.3283 | 3.3283 |
| (−0.474, 0.481, −0.487) | 2.6105 | 2.6106 | 3.3409 | 3.3409 |
| (−0.484, −0.453, 0.452) | 2.6108 | 2.6107 | 3.3437 | 3.3439 |
| (−0.432, 0.462, 0.412) | 2.5955 | 2.5956 | 3.4504 | 3.4486 |

Over all the bands, weighted by how near each level is to its edge, the root mean square miss is 1.8 meV. The series doesn't overshoot the calculated edges.

### Valleys and band edges

A valley is a minimum of a band's distance from the gap. Minima with a barrier of under 15 meV between them count as one valley, which is placed at a point of symmetry if it holds one, and its depth is that of its lowest point. These lie within 0.3 eV of their edge. Copies are those that symmetry makes, less any that are joined in that way, and more copies or bands hold more carriers at the same energy.

| Carriers | k | Depth (eV) | Copies | Bands |
| --- | --- | --- | --- | --- |
| holes | (0, 0, 0) | 0.000 | 1 | 1 |
| holes | (0, 0, 0) | 0.084 | 1 | 1 |
| holes | (0, 0, 0) | 0.135 | 1 | 1 |
| electrons | (0.5, 0.5, 0.5) | 0.000 | 1 | 1 |
| electrons | (0, 0, 0) | 0.023 | 1 | 1 |
| electrons | (0.5, 0.5, 0.5) | 0.101 | 1 | 1 |
| electrons | (0.417, 0.083, 0.5) | 0.261 | 2 | 1 |

The highest valence band is 0.55 eV wide among the calculated points, and the lowest conduction band 0.95 eV.

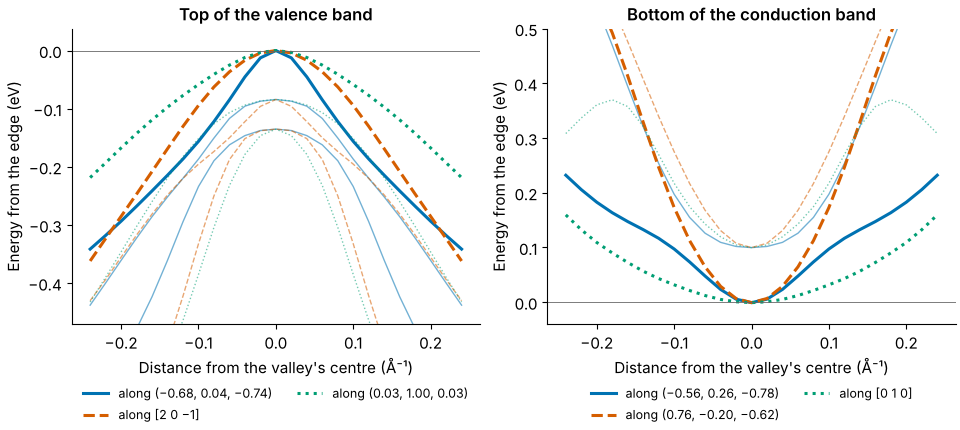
The interpolated bands of CaSm5Po4P3 (S192) near each edge, in r²SCAN, along the three principal axes of that side's conductivity. Thick lines are the band at the edge, and thin ones any of the next three that come into view. The two panels have their own scales.

The band at the holes' edge, in eV from that edge, through k = (0, 0, 0):

| Distance (Å⁻¹) | Along (−0.68, 0.04, −0.74) | Along [2 0 −1] | Along (0.03, 1.00, 0.03) |
| --- | --- | --- | --- |
| −0.24 | −0.3415 | −0.3619 | −0.2185 |
| −0.22 | −0.3180 | −0.3234 | −0.1931 |
| −0.20 | −0.2935 | −0.2852 | −0.1675 |
| −0.18 | −0.2678 | −0.2469 | −0.1426 |
| −0.16 | −0.2414 | −0.2080 | −0.1192 |
| −0.14 | −0.2144 | −0.1689 | −0.0974 |
| −0.12 | −0.1865 | −0.1304 | −0.0772 |
| −0.10 | −0.1562 | −0.0944 | −0.0584 |
| −0.08 | −0.1221 | −0.0626 | −0.0409 |
| −0.06 | −0.0848 | −0.0366 | −0.0251 |
| −0.04 | −0.0453 | −0.0167 | −0.0120 |
| −0.02 | −0.0126 | −0.0042 | −0.0032 |
| 0.00 | 0.0000 | 0.0000 | 0.0000 |
| 0.02 | −0.0126 | −0.0042 | −0.0032 |
| 0.04 | −0.0453 | −0.0167 | −0.0120 |
| 0.06 | −0.0848 | −0.0366 | −0.0251 |
| 0.08 | −0.1221 | −0.0626 | −0.0409 |
| 0.10 | −0.1562 | −0.0944 | −0.0584 |
| 0.12 | −0.1865 | −0.1304 | −0.0772 |
| 0.14 | −0.2144 | −0.1689 | −0.0974 |
| 0.16 | −0.2414 | −0.2080 | −0.1192 |
| 0.18 | −0.2678 | −0.2469 | −0.1426 |
| 0.20 | −0.2935 | −0.2852 | −0.1675 |
| 0.22 | −0.3180 | −0.3234 | −0.1931 |
| 0.24 | −0.3415 | −0.3619 | −0.2185 |

Its rise is its mean move away from the gap at ±0.04 Å⁻¹, and a parabola has m/mₑ = 3.81 eV Å² × k² over that rise. These masses are the fitted series' at this one point, and the next section's average over all the warm carriers.

| Along | Rise (meV) | Mass (mₑ) |
| --- | --- | --- |
| (−0.68, 0.04, −0.74) | 45.30 | 0.13 |
| [2 0 −1] | 16.70 | 0.37 |
| (0.03, 1.00, 0.03) | 12.00 | 0.51 |

The band at the electrons' edge, in eV from that edge, through k = (0.5, 0.5, 0.5):

| Distance (Å⁻¹) | Along (−0.56, 0.26, −0.78) | Along (0.76, −0.20, −0.62) | Along [0 1 0] |
| --- | --- | --- | --- |
| −0.24 | 0.2321 | 0.6274 | 0.1596 |
| −0.22 | 0.2058 | 0.6013 | 0.1325 |
| −0.20 | 0.1828 | 0.5568 | 0.1092 |
| −0.18 | 0.1636 | 0.4924 | 0.0901 |
| −0.16 | 0.1474 | 0.4136 | 0.0726 |
| −0.14 | 0.1327 | 0.3289 | 0.0567 |
| −0.12 | 0.1168 | 0.2465 | 0.0432 |
| −0.10 | 0.0973 | 0.1731 | 0.0318 |
| −0.08 | 0.0736 | 0.1125 | 0.0214 |
| −0.06 | 0.0478 | 0.0646 | 0.0122 |
| −0.04 | 0.0234 | 0.0290 | 0.0051 |
| −0.02 | 0.0056 | 0.0068 | 0.0008 |
| 0.00 | −0.0008 | −0.0008 | −0.0008 |
| 0.02 | 0.0056 | 0.0068 | 0.0008 |
| 0.04 | 0.0234 | 0.0290 | 0.0051 |
| 0.06 | 0.0478 | 0.0646 | 0.0122 |
| 0.08 | 0.0736 | 0.1125 | 0.0214 |
| 0.10 | 0.0973 | 0.1731 | 0.0318 |
| 0.12 | 0.1168 | 0.2465 | 0.0432 |
| 0.14 | 0.1327 | 0.3289 | 0.0567 |
| 0.16 | 0.1474 | 0.4136 | 0.0726 |
| 0.18 | 0.1636 | 0.4924 | 0.0901 |
| 0.20 | 0.1828 | 0.5568 | 0.1092 |
| 0.22 | 0.2058 | 0.6013 | 0.1325 |
| 0.24 | 0.2321 | 0.6274 | 0.1596 |

Its rises and masses are found in the same way.

| Along | Rise (meV) | Mass (mₑ) |
| --- | --- | --- |
| (−0.56, 0.26, −0.78) | 24.20 | 0.25 |
| (0.76, −0.20, −0.62) | 29.80 | 0.20 |
| [0 1 0] | 5.90 | 1.0 |

### Effective masses

The mass that counts for conduction averages over every valley and band that the carriers occupy. With one time τ between collisions, σ = ne²τ/m, so the calculated σ/τ and n give the tensor 1/m without any knowledge of τ.

For holes at 300 K, BoltzTraP2 returned these densities and conductivities, with σ/τ in 10¹⁶ S/(m s):

| Fermi level into the band (eV) | Holes per cm³ | xx | xy | xz | yy | yz | zz |
| --- | --- | --- | --- | --- | --- | --- | --- |
| −0.160 | 1.22×10¹⁶ | 0.1078 | −0.0024 | 0.0340 | 0.0440 | −0.0026 | 0.1124 |
| −0.140 | 2.64×10¹⁶ | 0.2334 | −0.0051 | 0.0736 | 0.0952 | −0.0056 | 0.2434 |
| −0.120 | 5.70×10¹⁶ | 0.5051 | −0.0111 | 0.1591 | 0.2060 | −0.0122 | 0.5268 |
| −0.100 | 1.23×10¹⁷ | 1.0902 | −0.0241 | 0.3430 | 0.4450 | −0.0263 | 1.1377 |
| −0.080 | 2.65×10¹⁷ | 2.3423 | −0.0521 | 0.7349 | 0.9570 | −0.0564 | 2.4468 |
| −0.060 | 5.67×10¹⁷ | 4.9829 | −0.1123 | 1.5540 | 2.0405 | −0.1202 | 5.2165 |
| −0.040 | 1.20×10¹⁸ | 10.3943 | −0.2409 | 3.2017 | 4.2762 | −0.2513 | 10.9294 |
| −0.020 | 2.45×10¹⁸ | 20.9169 | −0.5101 | 6.2834 | 8.6827 | −0.5068 | 22.1759 |
| 0.000 | 4.82×10¹⁸ | 39.7435 | −1.0537 | 11.3802 | 16.7657 | −0.9606 | 42.7234 |
| +0.020 | 8.92×10¹⁸ | 70.0297 | −2.0822 | 18.4073 | 30.3139 | −1.6568 | 76.7684 |
| +0.040 | 1.55×10¹⁹ | 114.0040 | −3.8576 | 25.9706 | 51.1735 | −2.5112 | 127.7500 |
| +0.060 | 2.52×10¹⁹ | 173.4910 | −6.6117 | 31.4876 | 81.4959 | −3.2033 | 197.9030 |
| +0.080 | 3.89×10¹⁹ | 251.2070 | −10.4149 | 32.0942 | 124.3510 | −3.1448 | 288.4860 |
| +0.100 | 5.76×10¹⁹ | 350.8900 | −14.9801 | 25.7357 | 184.0880 | −1.6093 | 399.4910 |
| +0.120 | 8.23×10¹⁹ | 476.2510 | −19.5200 | 11.7756 | 266.1170 | 2.0700 | 529.0980 |

Between those rows, the 1.9×10¹⁷ holes per cm³ of a net doping of 10¹⁷ have this σ/τ, in the same unit:

```
    1.6949    -0.0376     0.5325
   -0.0376     0.6921    -0.0408
    0.5325    -0.0408     1.7696
```

Dividing by ne²/mₑ = 0.5406, also in that unit, gives 1/m in 1/mₑ:

```
    3.135    -0.069     0.985
   -0.069     1.280    -0.076
    0.985    -0.076     3.273
```

Its principal masses are 0.24 along (0.68, −0.04, 0.73), 0.45 along [2 0 −1] and 0.78 along (0.02, 1.00, 0.03). The conductivity mass of grains side by side is their harmonic mean, 0.390 mₑ. The Fermi level lies 0.088 eV from the edge, inside the gap, where one parabolic band of free electrons would hold 8.10×10¹⁷ per cm³. The density-of-states mass is therefore (1.92×10¹⁷/8.10×10¹⁷)^(2/3) = 0.383 mₑ.

With four different tenths of the k-points left out of the fit, though never the two at the edges, the conductivity mass is 0.3942, 0.3908, 0.3935 and 0.3925. Its largest change, 0.0040 mₑ, is taken as the error from the sampling.

For electrons at 300 K, BoltzTraP2 returned these densities and conductivities, with σ/τ in 10¹⁶ S/(m s):

| Fermi level into the band (eV) | Electrons per cm³ | xx | xy | xz | yy | yz | zz |
| --- | --- | --- | --- | --- | --- | --- | --- |
| −0.175 | 1.41×10¹⁶ | 0.1234 | −0.0180 | 0.0152 | 0.0814 | −0.0109 | 0.1381 |
| −0.155 | 3.06×10¹⁶ | 0.2674 | −0.0390 | 0.0329 | 0.1763 | −0.0236 | 0.2993 |
| −0.135 | 6.62×10¹⁶ | 0.5791 | −0.0844 | 0.0713 | 0.3819 | −0.0511 | 0.6482 |
| −0.115 | 1.43×10¹⁷ | 1.2530 | −0.1825 | 0.1546 | 0.8267 | −0.1105 | 1.4026 |
| −0.095 | 3.09×10¹⁷ | 2.7049 | −0.3930 | 0.3350 | 1.7867 | −0.2384 | 3.0290 |
| −0.075 | 6.66×10¹⁷ | 5.8121 | −0.8402 | 0.7256 | 3.8478 | −0.5114 | 6.5140 |
| −0.055 | 1.42×10¹⁸ | 12.3698 | −1.7691 | 1.5696 | 8.2276 | −1.0841 | 13.8863 |
| −0.035 | 2.99×10¹⁸ | 25.8334 | −3.6152 | 3.3817 | 17.3425 | −2.2456 | 29.0942 |
| −0.015 | 6.09×10¹⁸ | 52.1452 | −7.0005 | 7.2023 | 35.5986 | −4.4599 | 59.0619 |
| +0.005 | 1.19×10¹⁹ | 99.7735 | −12.4626 | 14.8907 | 69.9476 | −8.2783 | 113.9700 |
| +0.025 | 2.16×10¹⁹ | 177.9180 | −19.8900 | 29.0044 | 129.2030 | −14.0020 | 205.2370 |
| +0.045 | 3.67×10¹⁹ | 293.6890 | −28.2075 | 51.7017 | 221.7290 | −21.2123 | 341.4850 |
| +0.065 | 5.80×10¹⁹ | 451.0010 | −35.7215 | 83.4075 | 353.3250 | −28.5648 | 526.1020 |
| +0.085 | 8.62×10¹⁹ | 652.0320 | −40.6368 | 122.8060 | 527.2730 | −34.0362 | 758.9840 |

Between those rows, the 1.9×10¹⁷ electrons per cm³ of a net doping of 10¹⁷ have this σ/τ, in the same unit:

```
    1.6789    -0.2443     0.2074
   -0.2443     1.1082    -0.1481
    0.2074    -0.1481     1.8796
```

Dividing by ne²/mₑ = 0.5410, also in that unit, gives 1/m in 1/mₑ:

```
    3.103    -0.452     0.383
   -0.452     2.048    -0.274
    0.383    -0.274     3.474
```

Its principal masses are 0.26 along (0.57, −0.26, 0.78), 0.34 along (0.76, −0.20, −0.62) and 0.53 along [0 1 0]. The conductivity mass of grains side by side is their harmonic mean, 0.348 mₑ. The Fermi level lies 0.107 eV from the edge, inside the gap, where one parabolic band of free electrons would hold 3.95×10¹⁷ per cm³. The density-of-states mass is therefore (1.92×10¹⁷/3.95×10¹⁷)^(2/3) = 0.618 mₑ.

With four different tenths of the k-points left out of the fit, though never the two at the edges, the conductivity mass is 0.3485, 0.3501, 0.3480 and 0.3487. Its largest change, 0.0023 mₑ, is taken as the error from the sampling. BoltzTraP2's four fits and sums, for both carriers, took 39 s on 4 CPUs (AMD EPYC).

Hotter carriers reach further from the edge, where a band is no longer a parabola and other valleys begin:

| Carriers | T (K) | Lightest | Middle | Heaviest | Conductivity mass | Density-of-states mass |
| --- | --- | --- | --- | --- | --- | --- |
| holes | 300 | 0.238 | 0.451 | 0.783 | 0.390 | 0.383 |
| holes | 600 | 0.427 | 0.515 | 0.884 | 0.554 | 0.547 |
| holes | 900 | 0.629 | 0.696 | 1.04 | 0.751 | 0.731 |
| electrons | 300 | 0.260 | 0.343 | 0.535 | 0.348 | 0.618 |
| electrons | 600 | 0.303 | 0.430 | 0.498 | 0.393 | 0.788 |
| electrons | 900 | 0.352 | 0.504 | 0.554 | 0.452 | 0.908 |

### The undoped crystal

A band holds carriers as N = 2(m kT/2πħ²)^(3/2) levels at its edge would, with m the density-of-states mass above. Heat then excites nᵢ = √(N_c N_v) exp(−E_g/2kT) of each kind. The gap is 0.215 eV, as these bands have it, with no hybrid's correction, which may make nᵢ too high, and is kept at its value for atoms at rest.

| T (K) | N_c (per cm³) | N_v (per cm³) | E_g/2kT | nᵢ (per cm³) | Fermi level above the valence top (eV) |
| --- | --- | --- | --- | --- | --- |
| 300 | 1.22×10¹⁹ | 5.95×10¹⁸ | 4.15 | 1.34×10¹⁷ | 0.098 |
| 600 | 4.97×10¹⁹ | 2.87×10¹⁹ | 2.08 | 4.73×10¹⁸ | 0.093 |
| 900 | 1.13×10²⁰ | 8.16×10¹⁹ | 1.38 | 2.40×10¹⁹ | 0.095 |

### The Hall effect

With one kind of carrier alone, a Hall measurement gives n/r in place of the carriers' density n. With one time between collisions, the factor r is 1 for a single parabolic band, and departs from it where bands are warped or where light and heavy carriers conduct together. The sums were taken on a mesh of 75×55×45. For each carrier, S is the sum of v²(−∂f/∂E) along an axis, in 1/mₑ, and A is that of the slopes times the band's curvature in the plane of two axes, in 1/mₑ². For a field along axis 3, r₃ = A₁₂/(S₁S₂), and likewise for the others. None is given where the carriers would have to move along an axis with a mass over 3, since they would hop. A time that changes with energy would raise r. The fit and these sums took 13 s on 16 CPUs (AMD EPYC).

For holes, axes 1, 2 and 3 lie along (−0.68, 0.03, −0.73), [2 0 −1] and (0.02, 1.00, 0.03).

| T (K) | Per cm³ | S₁ | S₂ | S₃ | A₂₃ | A₁₃ | A₁₂ | r₁ | r₂ | r₃ |
| --- | --- | --- | --- | --- | --- | --- | --- | --- | --- | --- |
| 300 | 10¹⁷ | 4.201 | 2.216 | 1.278 | 2.994 | 5.514 | 8.779 | 1.06 | 1.03 | 0.94 |
| 300 | 10¹⁹ | 3.614 | 2.178 | 1.196 | 2.796 | 4.341 | 7.302 | 1.07 | 1.00 | 0.93 |
| 300 | 10²⁰ | 2.095 | 2.081 | 1.159 | 3.002 | 2.484 | 4.251 | 1.25 | 1.02 | 0.98 |
| 600 | 10¹⁷ | 2.399 | 1.948 | 1.139 | 2.863 | 3.013 | 4.812 | 1.29 | 1.10 | 1.03 |
| 600 | 10¹⁹ | 2.277 | 1.929 | 1.130 | 2.857 | 2.850 | 4.546 | 1.31 | 1.11 | 1.04 |
| 600 | 10²⁰ | 1.704 | 1.788 | 1.100 | 2.874 | 2.249 | 3.345 | 1.46 | 1.20 | 1.10 |
| 900 | 10¹⁷ | 1.561 | 1.565 | 0.9796 | 2.482 | 2.058 | 2.989 | 1.62 | 1.35 | 1.23 |
| 900 | 10¹⁹ | 1.526 | 1.552 | 0.9748 | 2.472 | 2.018 | 2.914 | 1.64 | 1.36 | 1.23 |
| 900 | 10²⁰ | 1.303 | 1.453 | 0.9372 | 2.387 | 1.775 | 2.431 | 1.76 | 1.45 | 1.29 |

For electrons, axes 1, 2 and 3 lie along (−0.57, 0.26, −0.78), (0.76, −0.20, −0.62) and [0 1 0].

| T (K) | Per cm³ | S₁ | S₂ | S₃ | A₂₃ | A₁₃ | A₁₂ | r₁ | r₂ | r₃ |
| --- | --- | --- | --- | --- | --- | --- | --- | --- | --- | --- |
| 300 | 10¹⁷ | 3.843 | 2.914 | 1.870 | 2.696 | 7.565 | 9.671 | 0.49 | 1.05 | 0.86 |
| 300 | 10¹⁹ | 3.800 | 2.768 | 1.943 | 2.615 | 7.785 | 8.904 | 0.49 | 1.05 | 0.85 |
| 300 | 10²⁰ | 3.424 | 2.346 | 2.148 | 2.647 | 7.640 | 6.158 | 0.53 | 1.04 | 0.77 |
| 600 | 10¹⁷ | 3.285 | 2.342 | 2.027 | 2.602 | 6.969 | 6.127 | 0.55 | 1.05 | 0.80 |
| 600 | 10¹⁹ | 3.258 | 2.315 | 2.034 | 2.598 | 6.937 | 5.959 | 0.55 | 1.05 | 0.79 |
| 600 | 10²⁰ | 3.044 | 2.157 | 2.048 | 2.591 | 6.529 | 4.916 | 0.59 | 1.06 | 0.75 |
| 900 | 10¹⁷ | 2.810 | 2.012 | 1.881 | 2.310 | 5.732 | 4.424 | 0.61 | 1.10 | 0.78 |
| 900 | 10¹⁹ | 2.793 | 2.000 | 1.878 | 2.302 | 5.693 | 4.357 | 0.61 | 1.10 | 0.78 |
| 900 | 10²⁰ | 2.656 | 1.907 | 1.841 | 2.230 | 5.340 | 3.855 | 0.64 | 1.11 | 0.76 |

### Limits

A mass's error bar is its largest change when a tenth of the k-points is left out of the fit. That covers the sampling alone, and not the functional or the model. Heat excites so many carriers across this gap that a net doping of 10¹⁷ means 1.9×10¹⁷ holes or 1.9×10¹⁷ electrons per cm³ at 300 K, and the masses are for those. Spin–orbit coupling is left out of S192, though heavy elements make up much of a band edge in the run that relaxed the cell, so that side's mass is uncertain. The 4f electrons are held in the core, so their levels and moments, which may trap or scatter carriers, are left out. No Boltzmann mobility is given. The least direct gap is under 0.5 eV in the r²SCAN+rVV10 run that relaxed the cell, so the lightest mass is probably too small. Whether the crystal can be doped is a question for its defects.
